# The orderings of GdHoScSnBr11 on framework F2

The nominal charges in GdHoScSnBr11 are Gd +3, Ho +3, Sc +3, Sn +2 and Br -1. This lists ways in which its elements can be arranged on one framework, each relaxed, atoms and cell together. These energies come from a learned interatomic potential, not from DFT, and are for static structures at zero pressure.

Framework F2 was taken from state S259. In its cell of 60 atoms, Sc, Sn, Gd and Ho share sites, which gives 63063000 arrangements. With the shared sites taken as alike it has space group P1, and 4 symmetry operations map the cell on itself. 1726 distinct ones were relaxed. A lattice cluster expansion proposed most of them, by importance sampling, but every energy is the potential's own. In 25 the atoms left the framework as they relaxed.

The mean cell, in Å and degrees: a 8.743, b 11.759, c 18.338, α 84.4, β 102.1, γ 100.1
Its other atoms, in fractional coordinates:
Br 0.761 0.868 0.983
Br 0.528 0.272 0.153
Br 0.188 0.895 0.540
Br 0.682 0.250 0.358
Br 0.396 0.682 0.893
Br 0.270 0.862 0.729
Br 0.151 0.078 0.058
Br 0.553 0.945 0.451
Br 0.292 0.062 0.255
Br 0.685 0.890 0.799
Br 0.562 0.073 0.631
Br 0.512 0.121 0.982
Br 0.778 0.022 0.152
Br 0.435 0.648 0.541
Br 0.926 0.002 0.359
Br 0.141 0.931 0.891
Br 0.517 0.617 0.730
Br 0.401 0.830 0.057
Br 0.304 0.194 0.453
Br 0.543 0.810 0.250
Br 0.434 0.140 0.796
Br 0.810 0.827 0.632
Br 0.253 0.374 0.984
Br 0.021 0.773 0.156
Br 0.700 0.387 0.543
Br 0.175 0.749 0.359
Br 0.891 0.185 0.893
Br 0.771 0.364 0.731
Br 0.648 0.579 0.061
Br 0.056 0.445 0.449
Br 0.785 0.561 0.254
Br 0.183 0.394 0.798
Br 0.061 0.574 0.632
Br 0.004 0.621 0.984
Br 0.273 0.524 0.155
Br 0.940 0.145 0.539
Br 0.430 0.497 0.361
Br 0.644 0.435 0.893
Br 0.016 0.117 0.729
Br 0.897 0.329 0.061
Br 0.804 0.692 0.455
Br 0.039 0.311 0.255
Br 0.933 0.642 0.799
Br 0.305 0.328 0.631
The shared sites:
1 0.451 0.921 0.884
2 0.506 0.836 0.645
3 0.240 0.975 0.398
4 0.460 0.039 0.129
5 0.202 0.172 0.887
6 0.254 0.087 0.643
7 0.489 0.725 0.399
8 0.704 0.788 0.131
9 0.953 0.423 0.887
10 0.003 0.337 0.649
11 0.744 0.474 0.400
12 0.955 0.537 0.132
13 0.706 0.673 0.887
14 0.752 0.587 0.643
15 0.995 0.225 0.398
16 0.206 0.286 0.133

Each line gives the elements on the shared sites in that order, the space group before relaxing if it isn't P1, the number of arrangements that symmetry makes the same as this one, the relaxed volume in Å³/atom, and the energy in meV per atom above the lowest state of GdHoScSnBr11 that the search found. These are the 100 lowest of the 1726, in no order.

Gd Sn Ho Ho Sn Gd Ho Sc Gd Sn Sc Sc Sn Gd Ho Sc, ×4, 30.38, +2.2
Sn Gd Sc Gd Ho Sn Ho Sc Sn Gd Sc Ho Gd Sn Ho Sc, ×4, 30.37, +2.2
Sn Gd Ho Ho Gd Sn Sc Ho Sn Gd Ho Sc Gd Sn Sc Sc, ×4, 30.37, +1.4
Gd Gd Ho Ho Sn Sn Ho Sc Gd Gd Sc Sc Sn Sn Sc Ho, ×4, 30.41, +1.2
Gd Gd Sc Sc Sn Sn Ho Sc Gd Gd Ho Ho Sn Sn Sc Ho, ×4, 30.41, +1.1
Gd Sn Sc Sc Sn Gd Sc Ho Gd Sn Ho Sc Sn Gd Ho Ho, ×4, 30.36, +1.4
Sn Sn Sc Sc Gd Gd Sc Ho Sn Sn Ho Ho Gd Gd Ho Sc, ×4, 30.41, +1.2
Gd Sn Sc Sc Sn Gd Ho Ho Gd Sn Ho Ho Sn Gd Sc Sc, ×4, 30.41, +1.8
Sn Gd Ho Ho Gd Sn Ho Sc Sn Gd Sc Ho Gd Sn Sc Sc, ×4, 30.36, +1.3
Sn Sn Ho Sc Gd Ho Sc Ho Sn Sn Sc Gd Gd Gd Ho Sc, ×4, 30.42, +1.9
Gd Gd Ho Ho Sn Sn Ho Sc Gd Gd Ho Sc Sn Sn Sc Sc, ×4, 30.40, +2.2
Sn Sn Ho Ho Gd Gd Sc Sc Sn Sn Ho Sc Gd Gd Sc Ho, ×4, 30.38, +1.3
Sn Sn Sc Sc Gd Gd Ho Sc Sn Sn Ho Sc Gd Gd Ho Ho, ×4, 30.40, +2.2
Sn Gd Sc Ho Gd Sn Sc Ho Sn Gd Gd Sc Ho Sn Ho Sc, ×4, 30.38, +1.9
Sn Gd Ho Sc Gd Sn Sc Ho Sn Gd Ho Sc Gd Sn Sc Ho, ×2, 30.33, +0.9
Gd Gd Sc Ho Sn Sn Ho Sc Gd Ho Ho Sc Sn Sn Sc Gd, ×4, 30.40, +2.1
Sn Sn Sc Ho Gd Gd Sc Sc Sn Sn Ho Ho Gd Gd Sc Ho, ×4, 30.41, +2.2
Gd Sn Sc Ho Sn Gd Ho Ho Gd Sn Sc Ho Sn Gd Sc Sc, ×4, 30.37, +2.1
Gd Sn Sc Ho Sn Gd Sc Ho Gd Sn Ho Sc Sn Gd Ho Sc, ×4, 30.37, +0.4
Sn Sn Sc Ho Gd Gd Sc Ho Sn Sn Sc Ho Gd Gd Ho Sc, ×4, 30.39, +1.6
Sn Sn Ho Sc Gd Gd Sc Ho Sn Sn Ho Sc Gd Gd Ho Sc, ×4, 30.39, +1.5
Gd Gd Sc Ho Sn Sn Ho Sc Gd Gd Ho Ho Sn Sn Sc Sc, ×4, 30.39, +1.4
Ho Sn Sc Ho Sn Gd Ho Sc Gd Sn Gd Sc Sn Gd Sc Ho, ×4, 30.38, +1.9
Gd Gd Sc Ho Sn Sn Sc Sc Gd Gd Ho Sc Sn Sn Ho Ho, ×4, 30.40, +1.1
Sn Sn Ho Sc Gd Ho Sc Ho Sn Sn Sc Ho Gd Gd Gd Sc, ×4, 30.41, +1.9
Sn Sn Ho Sc Gd Gd Sc Ho Sn Sn Sc Sc Gd Gd Ho Ho, ×4, 30.39, +1.3
Sn Sn Ho Sc Gd Gd Sc Gd Sn Sn Ho Sc Ho Gd Sc Ho, ×4, 30.38, +2.1
Sn Sn Ho Sc Gd Gd Ho Sc Sn Sn Sc Ho Gd Gd Ho Sc, ×4, 30.39, +1.6
Sn Gd Sc Ho Gd Sn Sc Ho Sn Gd Ho Ho Gd Sn Sc Sc, ×4, 30.38, +2.2
Sn Sn Ho Sc Gd Ho Sc Gd Sn Sn Sc Ho Gd Gd Ho Sc, ×4, 30.41, +1.8
Sn Gd Sc Ho Gd Sn Ho Sc Sn Gd Gd Sc Ho Sn Sc Ho, ×4, 30.39, +2.0
Sn Gd Sc Ho Gd Sn Ho Sc Sn Gd Sc Ho Gd Sn Ho Sc, ×2, 30.34, +0.9
Sn Sn Ho Sc Gd Gd Sc Gd Sn Sn Sc Ho Ho Gd Ho Sc, ×4, 30.42, +1.9
Gd Sn Sc Ho Sn Gd Sc Ho Gd Sn Ho Ho Sn Gd Sc Sc, ×4, 30.39, +2.2
Gd Sn Sc Ho Sn Gd Ho Sc Gd Sn Ho Sc Sn Gd Sc Ho, ×4, 30.37, +0.4
Sn Sn Ho Sc Gd Gd Sc Ho Sn Sn Sc Ho Ho Gd Gd Sc, ×4, 30.41, +1.9
Gd Gd Ho Sc Sn Sn Sc Ho Gd Gd Sc Sc Sn Sn Ho Ho, ×4, 30.39, +1.5
Sn Sn Ho Sc Ho Gd Sc Ho Sn Sn Sc Gd Gd Gd Ho Sc, ×4, 30.42, +1.9
Sn Gd Ho Sc Gd Sn Ho Ho Sn Gd Sc Sc Gd Sn Sc Ho, ×4, 30.37, +1.3
Sn Gd Sc Ho Gd Sn Sc Ho Sn Gd Sc Sc Gd Sn Ho Ho, ×4, 30.38, +2.1
Sn Sn Sc Ho Gd Gd Ho Sc Sn Sn Ho Ho Gd Gd Sc Sc, ×4, 30.40, +1.4
Gd Sn Sc Gd Sn Ho Ho Sc Gd Sn Ho Sc Sn Gd Sc Ho, ×4, 30.38, +2.0
Gd Sn Ho Sc Sn Gd Ho Sc Gd Sn Ho Ho Sn Gd Sc Sc, ×4, 30.39, +2.1
Sn Sn Sc Ho Gd Gd Sc Ho Sn Sn Ho Sc Gd Gd Sc Ho, ×4, 30.38, +1.5
Gd Gd Sc Ho Sn Sn Ho Sc Gd Gd Sc Sc Sn Sn Ho Ho, ×4, 30.38, +1.4
Sn Gd Sc Ho Ho Sn Ho Sc Sn Gd Gd Sc Gd Sn Sc Ho, ×4, 30.39, +2.0
Gd Gd Sc Sc Sn Sn Ho Sc Gd Gd Ho Sc Sn Sn Ho Ho, ×4, 30.40, +2.2
Gd Gd Ho Ho Sn Sn Sc Sc Gd Gd Ho Sc Sn Sn Sc Ho, ×4, 30.39, +1.5
Sn Ho Sc Ho Gd Sn Gd Sc Sn Gd Ho Sc Gd Sn Sc Ho, ×4, 30.39, +2.0
Sn Sn Ho Sc Ho Gd Sc Gd Sn Sn Sc Ho Gd Gd Ho Sc, ×4, 30.41, +1.8
Sn Sn Ho Sc Ho Gd Sc Ho Sn Sn Sc Ho Gd Gd Gd Sc, ×4, 30.41, +2.0
Sn Sn Ho Sc Gd Gd Sc Ho Sn Sn Sc Gd Ho Gd Ho Sc, ×4, 30.42, +1.9
Gd Gd Sc Ho Sn Sn Ho Sc Sn Gd Ho Sc Gd Sn Sc Ho, ×4, 30.38, +2.2
Gd Sn Sc Sc Sn Gd Sc Sc Gd Sn Ho Ho Sn Gd Ho Ho, ×4, 30.40, +1.7
Sn Sn Gd Sc Gd Gd Sc Ho Sn Sn Sc Ho Gd Ho Ho Sc, ×4, 30.40, +1.8
Gd Sn Sc Sc Sn Gd Ho Ho Gd Sn Ho Sc Sn Gd Ho Sc, ×4, 30.37, +2.2
Gd Sn Ho Sc Sn Gd Sc Ho Gd Sn Ho Ho Sn Gd Sc Sc, ×4, 30.37, +1.4
Gd Sn Ho Sc Sn Gd Ho Ho Gd Sn Sc Sc Sn Gd Ho Sc, ×4, 30.37, +2.1
Gd Sn Ho Sc Sn Gd Ho Sc Gd Sn Ho Sc Sn Gd Sc Ho, ×4, 30.36, +1.5
Sn Sn Sc Gd Gd Gd Sc Ho Sn Sn Ho Sc Ho Gd Ho Sc, ×4, 30.41, +2.0
Gd Sn Ho Sc Sn Gd Sc Sc Gd Sn Ho Ho Sn Gd Ho Sc, ×4, 30.39, +2.2
Sn Gd Ho Sc Ho Sn Ho Sc Sn Gd Sc Gd Gd Sn Sc Ho, ×4, 30.38, +1.9
Ho Gd Sc Ho Sn Sn Ho Sc Gd Gd Gd Sc Sn Sn Sc Ho, ×4, 30.40, +2.0
Sn Sn Ho Sc Gd Gd Sc Ho Sn Sn Ho Sc Gd Gd Sc Ho, ×2, 30.35, +0.9
Sn Gd Sc Ho Gd Sn Ho Sc Sn Gd Sc Sc Gd Sn Ho Ho, ×4, 30.38, +1.3
Gd Gd Ho Sc Sn Sn Sc Sc Gd Gd Ho Ho Sn Sn Sc Ho, ×4, 30.39, +1.4
Sn Sn Sc Sc Gd Gd Sc Ho Sn Sn Ho Ho Gd Gd Sc Ho, ×4, 30.40, +2.1
Sn Sn Ho Sc Gd Ho Gd Sc Sn Sn Sc Ho Gd Gd Sc Ho, ×4, 30.40, +2.0
Sn Gd Ho Ho Gd Sn Sc Sc Sn Gd Ho Sc Gd Sn Sc Ho, ×4, 30.36, +1.2
Gd Gd Sc Sc Sn Sn Ho Ho Gd Gd Ho Ho Sn Sn Sc Sc, ×4, 30.43, +2.0
Sn Sn Gd Sc Gd Ho Sc Ho Sn Sn Sc Ho Gd Gd Ho Sc, ×4, 30.41, +1.9
Sn Sn Sc Ho Gd Gd Ho Sc Sn Gd Ho Sc Gd Sn Sc Ho, ×4, 30.39, +2.2
Sn Sn Ho Sc Gd Gd Ho Sc Sn Gd Sc Ho Gd Sn Sc Ho, ×4, 30.38, +2.2
Gd Gd Ho Ho Sn Sn Ho Sc Gd Gd Sc Sc Sn Sn Ho Sc, ×4, 30.41, +2.1
Ho Sn Ho Sc Sn Gd Sc Ho Gd Sn Sc Gd Sn Gd Ho Sc, ×4, 30.39, +2.0
Gd Gd Sc Ho Sn Sn Gd Sc Gd Ho Ho Sc Sn Sn Sc Ho, ×4, 30.40, +2.0
Sn Gd Ho Ho Gd Sn Sc Ho Sn Gd Sc Ho Gd Sn Sc Sc, ×4, 30.38, +2.1
Sn Gd Ho Ho Gd Sn Ho Sc Sn Gd Sc Sc Gd Sn Sc Ho, ×4, 30.39, +1.0
Sn Gd Sc Sc Gd Sn Ho Sc Sn Gd Ho Ho Gd Sn Sc Ho, ×4, 30.38, +1.1
Sn Gd Ho Sc Gd Sn Sc Ho Sn Ho Sc Gd Gd Sn Ho Sc, ×4, 30.39, +1.9
Sn Gd Sc Ho Gd Sn Sc Ho Gd Gd Ho Sc Sn Sn Ho Sc, ×4, 30.38, +2.2
Sn Sn Sc Sc Gd Gd Ho Ho Sn Sn Ho Ho Gd Gd Sc Sc, ×4, 30.42, +1.7
Gd Sn Sc Sc Sn Gd Sc Ho Gd Sn Ho Ho Sn Gd Ho Sc, ×4, 30.39, +1.4
Sn Sn Ho Sc Gd Gd Sc Ho Sn Sn Sc Gd Gd Ho Ho Sc, ×4, 30.41, +1.9
Sn Sn Sc Ho Ho Gd Ho Sc Sn Sn Gd Sc Gd Gd Sc Ho, ×4, 30.41, +1.8
Sn Sn Ho Sc Gd Gd Gd Sc Sn Sn Sc Ho Ho Gd Sc Ho, ×4, 30.40, +2.1
Gd Sn Sc Ho Sn Gd Sc Ho Gd Sn Sc Ho Sn Gd Ho Sc, ×4, 30.36, +1.5
Sn Sn Sc Ho Gd Gd Sc Ho Sn Sn Ho Sc Gd Gd Ho Sc, ×4, 30.38, +0.5
Sn Sn Ho Sc Gd Gd Sc Ho Sn Sn Sc Ho Gd Gd Ho Sc, ×4, 30.39, +0.4
Sn Ho Ho Sc Gd Sn Sc Ho Sn Gd Sc Ho Gd Sn Gd Sc, ×4, 30.39, +2.0
Sn Gd Sc Ho Gd Sn Sc Sc Sn Gd Ho Sc Gd Sn Ho Ho, ×4, 30.38, +0.9
Sn Gd Sc Ho Gd Sn Ho Sc Sn Gd Sc Ho Gd Sn Sc Ho, ×4, 30.37, +1.5
Gd Sn Sc Ho Sn Gd Sc Gd Ho Sn Ho Sc Sn Gd Ho Sc, ×4, 30.39, +1.9
Sn Sn Ho Sc Gd Gd Sc Ho Sn Sn Sc Ho Gd Ho Gd Sc, ×4, 30.41, +1.9
Sn Sn Sc Ho Gd Gd Sc Ho Sn Sn Sc Sc Gd Gd Ho Ho, ×4, 30.40, +2.2
Sn Sn Sc Ho Gd Gd Ho Sc Sn Sn Gd Sc Ho Gd Sc Ho, ×4, 30.41, +1.9
Sn Sn Sc Ho Gd Gd Ho Sc Sn Sn Sc Ho Gd Gd Ho Sc, ×2, 30.37, +1.1
Sn Sn Ho Sc Gd Gd Sc Gd Sn Sn Sc Ho Gd Ho Ho Sc, ×4, 30.40, +1.9
Sn Ho Ho Sc Gd Sn Sc Gd Sn Gd Sc Ho Gd Sn Ho Sc, ×4, 30.38, +1.9
Gd Sn Sc Ho Sn Ho Ho Sc Gd Sn Ho Sc Sn Gd Sc Gd, ×4, 30.39, +2.0

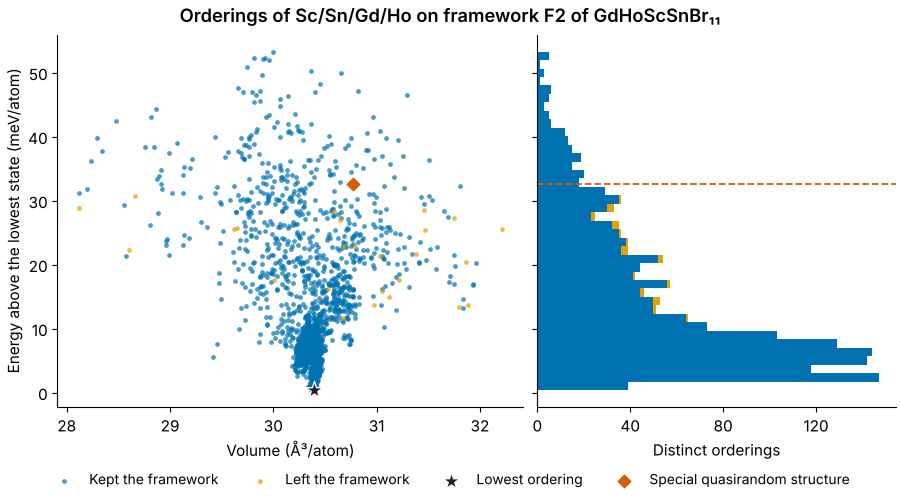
A sample of 1,726 orderings of Sc/Sn/Gd/Ho in the 60-atom cell of framework F2, weighted towards low energies, lies from +0.4 to +53.3 meV/atom once relaxed. The special quasirandom structure lies at +32.6. In 25 the atoms left the framework.
